# The gap against temperature: Mg3Ga2B4O12, polymorph F2

The nominal charges in Mg3Ga2B4O12 are Mg +2, Ga +3, B +3 and O -2.

## The gap against temperature of Mg3Ga2B4O12 in polymorph F2

Structure: F2-1 (P1), 63 atoms; these results are for that ordering alone

Atoms move even at 0 K, and that moves the band edges. The shift is found here by freezing the motion. In a supercell every phonon is given its root mean square amplitude at a temperature, with a random sign, and DFT gives the levels of that one arrangement. Each pattern of signs is calculated forward and reversed, which cancels every term that is odd in the displacements, and several patterns show how much is left of the cross terms between modes. The same signs serve at every temperature. Freezing the atoms is sound between levels that lie far more than a phonon's energy apart, and is rough for closer ones.

The levels are from VASP with r²SCAN+rVV10 at a cutoff of 500 eV. The density is summed at the one wave vector (¼, ¼, ¼) of the supercell, which can split degenerate levels a little, and the wave vectors of the band edges are added with no weight. The weighted point alone sets the Fermi level, so the occupations that VASP prints at the others mean nothing, and the edges are found by counting bands. Only differences from the same supercell at rest are used. A single edge's shift is measured from the cell's mean electrostatic potential, and only the gap's is free of that reference.

### The supercells and their phonons

A displaced supercell samples only the phonons whose waves fit it, so it should be wide in every direction. Among the multiples of the cell of its size, the roundest was taken. There is no smaller one to check it against.

| Supercell | Atoms | Rows, in the cell's vectors | Lengths (Å) | Volume (Å³) |
| --- | --- | --- | --- | --- |
| Main | 63 | 1 0 0; −1 1 0; 0 0 1 | 8.09, 8.09, 10.82 | 553 |

The phonons come from PET-MAD, a potential learned from r²SCAN, which is the one meant here unless another is named, by displacements of 0.02 Å at DFT's lattice. Its atoms were first relaxed, and moved by at most 0.008 Å. The modes are then laid on DFT's own positions. All of that took 81 s of wall time on 16 virtual x86-64 CPUs (AMD EPYC), loading included. The main supercell has 186 modes besides the translations, all real. Their frequencies in THz are:

```
3.70 3.73 4.10 4.17 4.70 4.75 4.85 4.92 5.03 5.08 5.19 5.39 5.54 5.56 5.60 6.03
6.15 6.19 6.33 6.47 6.58 6.78 6.84 6.89 6.93 7.00 7.04 7.12 7.20 7.27 7.43 7.45
7.57 7.62 7.63 7.75 7.78 8.13 8.19 8.20 8.28 8.40 8.54 8.63 8.65 8.79 8.89 8.93
8.97 9.03 9.08 9.13 9.34 9.38 9.50 9.55 9.70 9.78 9.82 9.84 9.90 9.94 9.96 10.09
10.15 10.33 10.41 10.56 10.58 10.74 10.80 10.83 10.87 10.98 11.02 11.13 11.30 11.38 11.46 11.53
11.56 11.68 11.81 11.86 11.96 12.02 12.09 12.24 12.30 12.41 12.41 12.44 12.58 12.69 12.92 12.97
13.10 13.13 13.21 13.26 13.37 13.42 13.45 13.51 13.57 13.64 13.69 13.72 13.95 14.28 14.77 14.93
14.97 14.99 18.65 18.79 18.92 19.04 19.08 19.10 19.16 19.27 19.32 19.53 19.55 19.57 19.61 19.64
19.71 19.76 19.79 19.83 19.91 19.99 20.01 20.08 20.25 20.34 20.81 21.16 21.17 21.29 21.30 21.59
21.61 22.16 23.20 23.55 23.56 24.38 27.41 27.45 27.48 27.58 27.73 27.84 27.85 27.88 27.91 27.97
28.04 28.25 34.64 34.74 35.25 35.41 35.47 35.59 35.88 36.03 36.15 36.36 37.20 37.28 37.45 37.75
38.20 38.43 38.45 38.65 38.78 39.03 39.88 39.96 40.07 40.27
```

A mode of angular frequency ω has the mean square amplitude σ² = (ħ/2ω) coth(ħω/2kT), in coordinates weighted by the square root of the mass. Summed over the modes, that gives each element's root mean square displacement along one axis, in pm:

| T (K) | B | O | Mg | Ga |
| --- | --- | --- | --- | --- |
| 0 | 4.9 | 5.0 | 4.8 | 3.4 |
| 75 | 4.9 | 5.1 | 4.8 | 3.5 |
| 150 | 5.1 | 5.4 | 5.2 | 4.0 |
| 300 | 5.8 | 6.3 | 6.4 | 5.2 |
| 600 | 7.3 | 8.3 | 8.6 | 7.2 |

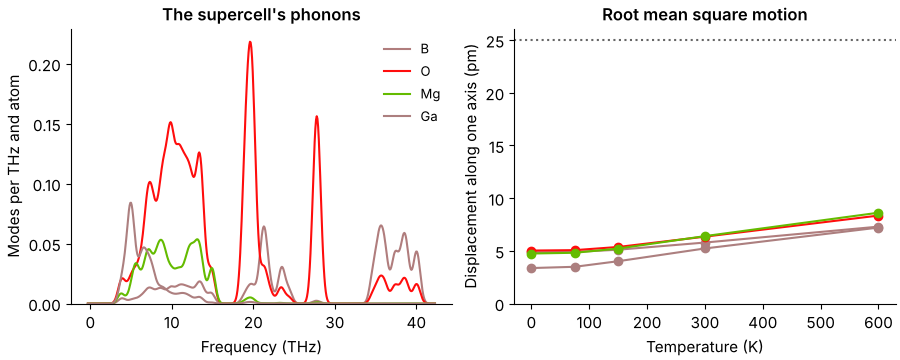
The phonons from which the supercell of 63 atoms is displaced, divided among the elements by their shares of each mode's kinetic energy (left), and each element's harmonic motion (right). Temperatures at which any element passes the dotted line aren't used.

Harmonic motion is taken as a guide only up to 25 pm, and the supercells are displaced as at 0, 300 and 600 K.

### The main supercell, of 63 atoms

At rest its 348 electrons fill 174 bands. VASP's settings, its cycles and its levels round the gap were:

```
ENCUT = 500
EDIFF = 1.89e-05
NBANDS = 231
ISMEAR = 0
SIGMA = 0.02
METAGGA = R2SCAN
LUSE_VDW = True
BPARAM = 11.95
CPARAM = 0.0093
ISYM = -1
```

```
       N       E                     dE             d eps       ncg     rms          rms(c)
DAV:   1     0.437953096710E+04    0.43795E+04   -0.17238E+05   960   0.172E+03
DAV:   2     0.273986920993E+02   -0.43521E+04   -0.40170E+04  1095   0.717E+02
DAV:   3    -0.670869608597E+03   -0.69827E+03   -0.67741E+03  1230   0.271E+02
DAV:   4    -0.710130846025E+03   -0.39261E+02   -0.38867E+02  1335   0.725E+01
DAV:   5    -0.711361090846E+03   -0.12302E+01   -0.12278E+01  1530   0.128E+01
DAV:   6    -0.711447616759E+03   -0.86526E-01   -0.86498E-01  1740   0.289E+00    0.376E+01
DAV:   7    -0.597992773318E+03    0.11345E+03   -0.92422E+00  1155   0.219E+01    0.363E+01
DAV:   8    -0.563972141015E+03    0.34021E+02   -0.91634E+01  1710   0.441E+01    0.130E+01
DAV:   9    -0.564900707420E+03   -0.92857E+00   -0.15244E+01  1545   0.144E+01    0.142E+01
DAV:  10    -0.564735962418E+03    0.16475E+00   -0.14568E+00  1500   0.715E+00    0.114E+01
DAV:  11    -0.565460658792E+03   -0.72470E+00   -0.39522E+00  1170   0.684E+00    0.405E+00
DAV:  12    -0.565180362038E+03    0.28030E+00   -0.12850E+00  1590   0.546E+00    0.242E+00
DAV:  13    -0.565207074911E+03   -0.26713E-01   -0.22239E-01  1515   0.182E+00    0.276E+00
DAV:  14    -0.565090925347E+03    0.11615E+00   -0.35260E-01  1665   0.349E+00    0.158E+00
DAV:  15    -0.565092107619E+03   -0.11823E-02   -0.18297E-01  1545   0.183E+00    0.131E+00
DAV:  16    -0.565094026130E+03   -0.19185E-02   -0.25664E-02  1605   0.112E+00    0.111E+00
DAV:  17    -0.565093598379E+03    0.42775E-03   -0.10876E-02  1515   0.375E-01    0.954E-01
DAV:  18    -0.565092840954E+03    0.75742E-03   -0.13401E-03  1485   0.193E-01    0.104E+00
DAV:  19    -0.565093469202E+03   -0.62825E-03   -0.34115E-04  1425   0.119E-01    0.119E+00
DAV:  20    -0.565091432970E+03    0.20362E-02   -0.28241E-03  1440   0.303E-01    0.611E-01
DAV:  21    -0.565091576349E+03   -0.14338E-03   -0.16547E-03  1455   0.150E-01    0.572E-01
DAV:  22    -0.565091680102E+03   -0.10375E-03   -0.69124E-05   915   0.294E-02    0.586E-01
DAV:  23    -0.565090672998E+03    0.10071E-02   -0.44496E-04  1440   0.109E-01    0.358E-01
DAV:  24    -0.565090488948E+03    0.18405E-03   -0.14897E-04  1305   0.467E-02    0.302E-01
DAV:  25    -0.565090544575E+03   -0.55627E-04   -0.13371E-05   750   0.181E-02    0.321E-01
DAV:  26    -0.565090037832E+03    0.50674E-03   -0.77088E-05  1125   0.728E-02    0.164E-01
DAV:  27    -0.565089905002E+03    0.13283E-03   -0.72033E-05   915   0.363E-02    0.127E-01
DAV:  28    -0.565089901262E+03    0.37401E-05   -0.16647E-05   750   0.201E-02
   1 F= -.56508990E+03 E0= -.56508990E+03  d E =-.279719E-31
```

```
 k-point     2 :       0.0000    0.0000    0.0000
  band No.  band energies     occupation
    169       3.6206      2.00000
    170       3.6362      2.00000
    171       3.7316      2.00000
    172       3.7783      2.00000
    173       3.9135      1.30276
    174       3.9261      0.61556
    175       8.8283      0.00000
    176      10.1643      0.00000
    177      10.4593      0.00000
    178      10.8224      0.00000
    179      10.8421      0.00000
    180      10.8931      0.00000
```

In the supercell's zone the valence edge lies at Γ, and the conduction edge at Γ. The gap at rest is 8.8283 − 3.9261 = 4.9022 eV, the energy is −565.0899 eV, and the root mean square force 0.035 eV/Å.

Vibrations mix levels that are closer than a phonon's energy, which here reaches 167 meV. So each edge is followed as the mean of a group of levels, cut off at the widest spacing that starts within 100 meV of the edge and ends beyond 35 meV. That is the mean of 2 levels within 0.013 eV for the valence edge, at 3.9198 eV, and one level for the conduction edge, at 8.8283 eV. Their separation at rest is 4.9085 eV, and its change is taken as the gap's shift.

#### Main supercell at 0 K

Pattern 1, forward: 13 cycles, energy −561.8564 eV, root mean square force 1.118 eV/Å.

```
 k-point     2 :       0.0000    0.0000    0.0000
  band No.  band energies     occupation
    169       3.6670      2.00000
    170       3.7325      2.00000
    171       3.7379      2.00000
    172       3.8818      2.00000
    173       3.9972      2.00000
    174       4.1316      0.15502
    175       8.7994      0.00000
    176      10.1340      0.00000
    177      10.5367      0.00000
    178      10.7250      0.00000
    179      10.8866      0.00000
    180      10.9735      0.00000
```

Pattern 1, reversed: 12 cycles, energy −561.7848 eV, root mean square force 1.185 eV/Å.

```
 k-point     2 :       0.0000    0.0000    0.0000
  band No.  band energies     occupation
    169       3.5676      2.00000
    170       3.6398      2.00000
    171       3.8202      2.00000
    172       3.9610      2.00000
    173       3.9877      2.00000
    174       4.2553      0.47418
    175       8.7629      0.00000
    176      10.0331      0.00000
    177      10.1308      0.00000
    178      10.5691      0.00000
    179      10.7146      0.00000
    180      10.8908      0.00000
```

Pattern 2, forward: 12 cycles, energy −561.8157 eV, root mean square force 1.157 eV/Å.

```
 k-point     2 :       0.0000    0.0000    0.0000
  band No.  band energies     occupation
    169       3.7073      2.00000
    170       3.7580      2.00000
    171       3.8524      2.00000
    172       3.8746      2.00000
    173       4.0435      2.00000
    174       4.1790      1.74049
    175       8.8348      0.00000
    176       9.9786      0.00000
    177      10.3696      0.00000
    178      10.6567      0.00000
    179      10.7672      0.00000
    180      10.8184      0.00000
```

Pattern 2, reversed: 12 cycles, energy −561.8222 eV, root mean square force 1.118 eV/Å.

```
 k-point     2 :       0.0000    0.0000    0.0000
  band No.  band energies     occupation
    169       3.6109      2.00000
    170       3.7225      2.00000
    171       3.7996      2.00000
    172       3.9061      2.00000
    173       3.9857      2.00000
    174       4.2107      0.09023
    175       8.7115      0.00000
    176      10.0452      0.00000
    177      10.3850      0.00000
    178      10.4757      0.00000
    179      10.8521      0.00000
    180      10.9640      0.00000
```

Pattern 3, forward: 13 cycles, energy −561.7886 eV, root mean square force 1.116 eV/Å.

```
 k-point     2 :       0.0000    0.0000    0.0000
  band No.  band energies     occupation
    169       3.6768      2.00000
    170       3.7541      2.00000
    171       3.8395      2.00000
    172       3.9156      2.00000
    173       3.9432      2.00000
    174       4.1554      0.00001
    175       8.6536      0.00000
    176      10.0580      0.00000
    177      10.1803      0.00000
    178      10.4767      0.00000
    179      10.7022      0.00000
    180      10.8602      0.00000
```

Pattern 3, reversed: 12 cycles, energy −561.8154 eV, root mean square force 1.195 eV/Å.

```
 k-point     2 :       0.0000    0.0000    0.0000
  band No.  band energies     occupation
    169       3.7197      2.00000
    170       3.7952      2.00000
    171       3.8403      2.00000
    172       3.9644      2.00000
    173       4.0742      1.99750
    174       4.1153      1.09306
    175       8.6866      0.00000
    176       9.9920      0.00000
    177      10.0797      0.00000
    178      10.5155      0.00000
    179      10.8484      0.00000
    180      10.9639      0.00000
```

| Pattern | Separation, forward (eV) | Reversed (eV) | Their mean (eV) | Less that at rest (meV) | Valence edge's shift (meV) | Conduction edge's shift (meV) |
| --- | --- | --- | --- | --- | --- | --- |
| 1 | 4.7350 | 4.6414 | 4.6882 | −220.3 | +173.2 | −47.2 |
| 2 | 4.7235 | 4.6133 | 4.6684 | −240.1 | +184.9 | −55.2 |
| 3 | 4.6043 | 4.5918 | 4.5981 | −310.4 | +152.2 | −158.2 |

The mean shift of the gap is −256.9 meV, with a standard error of 27.3 meV over the 3 patterns.

#### Main supercell at 300 K

Pattern 1, forward: 12 cycles, energy −561.1192 eV, root mean square force 1.151 eV/Å.

```
 k-point     2 :       0.0000    0.0000    0.0000
  band No.  band energies     occupation
    169       3.7063      2.00000
    170       3.7239      2.00000
    171       3.7841      2.00000
    172       3.8843      2.00000
    173       4.0519      2.00000
    174       4.1587      1.99999
    175       8.8022      0.00000
    176      10.1191      0.00000
    177      10.5435      0.00000
    178      10.7276      0.00000
    179      10.8897      0.00000
    180      10.9748      0.00000
```

Pattern 1, reversed: 13 cycles, energy −560.9961 eV, root mean square force 1.228 eV/Å.

```
 k-point     2 :       0.0000    0.0000    0.0000
  band No.  band energies     occupation
    169       3.5691      2.00000
    170       3.6533      2.00000
    171       3.8301      2.00000
    172       3.9858      2.00000
    173       4.0254      2.00000
    174       4.3090      0.00000
    175       8.7595      0.00000
    176      10.0177      0.00000
    177      10.1183      0.00000
    178      10.5466      0.00000
    179      10.6959      0.00000
    180      10.8811      0.00000
```

Pattern 2, forward: 15 cycles, energy −561.0569 eV, root mean square force 1.196 eV/Å.

```
 k-point     2 :       0.0000    0.0000    0.0000
  band No.  band energies     occupation
    169       3.7252      2.00000
    170       3.7833      2.00000
    171       3.8744      2.00000
    172       3.8984      2.00000
    173       4.0832      1.99998
    174       4.1382      1.27232
    175       8.8481      0.00000
    176       9.9620      0.00000
    177      10.3835      0.00000
    178      10.6457      0.00000
    179      10.7616      0.00000
    180      10.8089      0.00000
```

Pattern 2, reversed: 12 cycles, energy −561.0361 eV, root mean square force 1.152 eV/Å.

```
 k-point     2 :       0.0000    0.0000    0.0000
  band No.  band energies     occupation
    169       3.6253      2.00000
    170       3.7643      2.00000
    171       3.8213      2.00000
    172       3.9751      2.00000
    173       4.0318      2.00000
    174       4.2783      0.03223
    175       8.6940      0.00000
    176      10.0268      0.00000
    177      10.3523      0.00000
    178      10.4619      0.00000
    179      10.8235      0.00000
    180      10.9664      0.00000
```

Pattern 3, forward: 13 cycles, energy −560.9676 eV, root mean square force 1.176 eV/Å.

```
 k-point     2 :       0.0000    0.0000    0.0000
  band No.  band energies     occupation
    169       3.6854      2.00000
    170       3.7573      2.00000
    171       3.8724      2.00000
    172       3.9287      2.00000
    173       3.9636      2.00000
    174       4.1492      1.94701
    175       8.6102      0.00000
    176      10.0456      0.00000
    177      10.1244      0.00000
    178      10.3899      0.00000
    179      10.6754      0.00000
    180      10.8405      0.00000
```

Pattern 3, reversed: 12 cycles, energy −561.0984 eV, root mean square force 1.224 eV/Å.

```
 k-point     2 :       0.0000    0.0000    0.0000
  band No.  band energies     occupation
    169       3.7121      2.00000
    170       3.8283      2.00000
    171       3.8838      2.00000
    172       4.0173      2.00000
    173       4.1054      2.00000
    174       4.1753      1.99877
    175       8.6637      0.00000
    176       9.9514      0.00000
    177      10.0512      0.00000
    178      10.4943      0.00000
    179      10.8379      0.00000
    180      10.9616      0.00000
```

| Pattern | Separation, forward (eV) | Reversed (eV) | Their mean (eV) | Less that at rest (meV) | Valence edge's shift (meV) | Conduction edge's shift (meV) |
| --- | --- | --- | --- | --- | --- | --- |
| 1 | 4.6969 | 4.5923 | 4.6446 | −263.9 | +216.5 | −47.5 |
| 2 | 4.7374 | 4.5390 | 4.6382 | −270.3 | +213.1 | −57.2 |
| 3 | 4.5538 | 4.5234 | 4.5386 | −369.9 | +178.6 | −191.3 |

The mean shift of the gap is −301.4 meV, with a standard error of 34.3 meV over the 3 patterns.

#### Main supercell at 600 K

Pattern 1, forward: 12 cycles, energy −559.2582 eV, root mean square force 1.292 eV/Å.

```
 k-point     2 :       0.0000    0.0000    0.0000
  band No.  band energies     occupation
    169       3.7350      2.00000
    170       3.7898      2.00000
    171       3.8815      2.00000
    172       3.9460      2.00000
    173       4.0942      2.00000
    174       4.2627      2.00000
    175       8.7914      0.00000
    176      10.0831      0.00000
    177      10.5122      0.00000
    178      10.7214      0.00000
    179      10.8828      0.00000
    180      10.9723      0.00000
```

Pattern 1, reversed: 14 cycles, energy −559.0043 eV, root mean square force 1.390 eV/Å.

```
 k-point     2 :       0.0000    0.0000    0.0000
  band No.  band energies     occupation
    169       3.6068      2.00000
    170       3.6853      2.00000
    171       3.8581      2.00000
    172       4.0331      2.00000
    173       4.1143      2.00000
    174       4.4167      1.49499
    175       8.7343      0.00000
    176       9.9712      0.00000
    177      10.0496      0.00000
    178      10.4836      0.00000
    179      10.6570      0.00000
    180      10.8546      0.00000
```

Pattern 2, forward: 18 cycles, energy −559.1329 eV, root mean square force 1.355 eV/Å.

```
 k-point     2 :       0.0000    0.0000    0.0000
  band No.  band energies     occupation
    169       3.7073      2.00000
    170       3.8791      2.00000
    171       3.9110      2.00000
    172       3.9970      2.00000
    173       4.1349      0.17554
    174       4.1886      0.00000
    175       8.8526      0.00000
    176       9.8993      0.00000
    177      10.3810      0.00000
    178      10.5986      0.00000
    179      10.7235      0.00000
    180      10.7786      0.00000
```

Pattern 2, reversed: 12 cycles, energy −559.0365 eV, root mean square force 1.301 eV/Å.

```
 k-point     2 :       0.0000    0.0000    0.0000
  band No.  band energies     occupation
    169       3.6869      2.00000
    170       3.8093      2.00000
    171       3.8643      2.00000
    172       4.0666      2.00000
    173       4.1289      2.00000
    174       4.3922      0.00002
    175       8.6510      0.00000
    176       9.9732      0.00000
    177      10.2668      0.00000
    178      10.4231      0.00000
    179      10.7729      0.00000
    180      10.9566      0.00000
```

Pattern 3, forward: 12 cycles, energy −558.9078 eV, root mean square force 1.370 eV/Å.

```
 k-point     2 :       0.0000    0.0000    0.0000
  band No.  band energies     occupation
    169       3.7396      2.00000
    170       3.8048      2.00000
    171       3.9311      2.00000
    172       3.9848      2.00000
    173       4.0031      2.00000
    174       4.1863      0.31697
    175       8.5069      0.00000
    176       9.9140      0.00000
    177      10.0417      0.00000
    178      10.2300      0.00000
    179      10.6069      0.00000
    180      10.8028      0.00000
```

Pattern 3, reversed: 12 cycles, energy −559.2697 eV, root mean square force 1.362 eV/Å.

```
 k-point     2 :       0.0000    0.0000    0.0000
  band No.  band energies     occupation
    169       3.7226      2.00000
    170       3.8672      2.00000
    171       3.9873      2.00000
    172       4.0910      2.00000
    173       4.1571      2.00000
    174       4.3595      1.98287
    175       8.5795      0.00000
    176       9.8443      0.00000
    177       9.9905      0.00000
    178      10.4141      0.00000
    179      10.8073      0.00000
    180      10.9411      0.00000
```

| Pattern | Separation, forward (eV) | Reversed (eV) | Their mean (eV) | Less that at rest (meV) | Valence edge's shift (meV) | Conduction edge's shift (meV) |
| --- | --- | --- | --- | --- | --- | --- |
| 1 | 4.6129 | 4.4688 | 4.5409 | −367.6 | +302.2 | −65.5 |
| 2 | 4.6909 | 4.3904 | 4.5407 | −367.8 | +291.4 | −76.5 |
| 3 | 4.4122 | 4.3212 | 4.3667 | −541.8 | +256.7 | −285.1 |

The mean shift of the gap is −425.8 meV, with a standard error of 58.0 meV over the 3 patterns.

### Wider groups of levels

Displacements also make the edge's levels repel those a little further out. That narrows the gap in the real crystal too, but a supercell holds only a few of those levels, and one that happens to lie close can push far too hard. In a flat band the outermost level is also just that of the site which the displacements favour most. The mean of a wider group, cut off at the widest spacing between 0.15 and 0.35 eV from the edge, has none of these effects among its own levels, real or not, though it keeps those with deeper ones, and may take in other bands that move differently. Its difference from the edge's own shift is counted as an error. In the main supercell the wide groups have 6 and 1 of the valence and conduction levels, whose means lie 5.0606 eV apart at rest.

| Supercell | T (K) | Pattern | Separation, forward (eV) | Reversed (eV) | Their mean less that at rest (meV) |
| --- | --- | --- | --- | --- | --- |
| Main | 0 | 1 | 4.9414 | 4.8910 | −144.4 |
| Main | 0 | 2 | 4.9323 | 4.8389 | −175.0 |
| Main | 0 | 3 | 4.7728 | 4.7684 | −290.0 |
| Main | 300 | 1 | 4.9173 | 4.8640 | −169.9 |
| Main | 300 | 2 | 4.9310 | 4.7780 | −206.1 |
| Main | 300 | 3 | 4.7174 | 4.7100 | −346.9 |
| Main | 600 | 1 | 4.8399 | 4.7819 | −249.7 |
| Main | 600 | 2 | 4.8830 | 4.6596 | −289.3 |
| Main | 600 | 3 | 4.5653 | 4.5487 | −503.6 |

### The amplitudes against DFT's forces

The displaced supercells also test the amplitudes. DFT's forces F do the work W = −F·u against the displacements u, which for harmonic motion is twice the energy E above rest. So 2E − W/2 is the quadratic part of DFT's energy, which should equal the potential's harmonic energy, and W/2 − E is the quartic part.

| T (K) | Pattern | Potential's harmonic energy (eV) | E, mean of the pair (eV) | W, mean of the pair (eV) | Quadratic part (eV) | Quartic part (eV) |
| --- | --- | --- | --- | --- | --- | --- |
| 0 | 1 | 3.161 | 3.269 | 6.566 | 3.256 | 0.014 |
| 0 | 2 | 3.161 | 3.271 | 6.564 | 3.260 | 0.011 |
| 0 | 3 | 3.161 | 3.288 | 6.613 | 3.269 | 0.019 |
| 300 | 1 | 3.879 | 4.032 | 8.106 | 4.012 | 0.021 |
| 300 | 2 | 3.879 | 4.043 | 8.134 | 4.020 | 0.024 |
| 300 | 3 | 3.879 | 4.057 | 8.166 | 4.031 | 0.026 |
| 600 | 1 | 5.687 | 5.959 | 12.034 | 5.901 | 0.058 |
| 600 | 2 | 5.687 | 6.005 | 12.202 | 5.910 | 0.096 |
| 600 | 3 | 5.687 | 6.001 | 12.139 | 5.933 | 0.068 |

The mean work over twice the potential's mean harmonic energy is r = 1.041 at 0 K, r = 1.049 at 300 K and r = 1.066 at 600 K. A ratio above 1, from either part, means that DFT's own amplitudes would be smaller. Their squares, and with them the shift, go as 1/√r at 0 K and nearer to 1/r when warm.

### Polar waves longer than the supercell

A periodic supercell holds no wave longer than itself, and so misses the long-range field of those longitudinal optical phonons, which binds a free electron and a free hole. That part is added by Fröhlich's model, to lowest order, over a sphere of wave vectors with the volume of the supercell's zone. Its radius is q = (6π²/553)^(1/3) = 0.4749 Å⁻¹. A phonon of energy ħω and strength s moves an edge of mass m into the gap by s (e²k/π) [(n + 1) arctan(q/k) + (n/2) ln|(q − k)/(q + k)|], where k = √(2mω/ħ), n is its Bose occupation and e² = 14.400 eV Å. The second term, for absorption, works against the first, so this part need not grow on warming. Its singularity at q = k is rounded off over a tenth of k.

The phonons and strengths are the poles of the inverse of the direction-averaged permittivity, from this structure's Born charges, modes at Γ and electronic permittivity, ε∞ = 3.110. Those three are taken from the calculation of the permittivity and Born charges, by perturbation theory and finite displacements. The strengths add up to 0.2031, which is 1/ε∞ less the inverse of the static permittivity. The bands' curvatures are second differences of VASP's r²SCAN levels in the relaxed structure, at each edge and 0.05 Å⁻¹ to either side of it:

| Inverse mass (1/mₑ) | Along x | Along y | Along z |
| --- | --- | --- | --- |
| Holes | 0.409 | 0.357 | 0.010 |
| Electrons | 2.079 | 2.068 | 1.827 |

The masses are the inverses of these, and are capped at 50 electron masses. An inverse mass under 0.1 means that the level moves by under 1 meV over that step, or the wrong way, so it shows little more than that the band is flat there. The formula is averaged over 400 directions d, along each of which the inverse mass is the sum of d²/m over x, y and z.

| Phonon (meV) | Strength s | Hole at 0 K (meV) | Electron at 0 K (meV) | Hole at 300 K (meV) | Electron at 300 K (meV) | Hole at 600 K (meV) | Electron at 600 K (meV) |
| --- | --- | --- | --- | --- | --- | --- | --- |
| 15.92 | 0.0013 | 1.1 | 0.4 | 1.9 | 0.8 | 3.0 | 1.4 |
| 20.80 | 0.0003 | 0.2 | 0.1 | 0.4 | 0.2 | 0.5 | 0.3 |
| 21.91 | 0.0002 | 0.2 | 0.1 | 0.2 | 0.1 | 0.3 | 0.2 |
| 22.63 | 0.0002 | 0.2 | 0.1 | 0.3 | 0.1 | 0.4 | 0.2 |
| 23.48 | 0.0005 | 0.4 | 0.2 | 0.6 | 0.3 | 0.9 | 0.4 |
| 26.50 | 0.0003 | 0.3 | 0.1 | 0.3 | 0.2 | 0.5 | 0.2 |
| 27.15 | 0.0001 | 0.1 | 0.0 | 0.2 | 0.1 | 0.2 | 0.1 |
| 28.55 | 0.0004 | 0.5 | 0.2 | 0.6 | 0.3 | 0.8 | 0.4 |
| 28.87 | 0.0001 | 0.1 | 0.1 | 0.2 | 0.1 | 0.2 | 0.1 |
| 29.18 | 0.0001 | 0.1 | 0.0 | 0.1 | 0.1 | 0.2 | 0.1 |
| 30.73 | 0.0001 | 0.1 | 0.0 | 0.1 | 0.1 | 0.2 | 0.1 |
| 31.49 | 0.0003 | 0.3 | 0.1 | 0.3 | 0.2 | 0.4 | 0.2 |
| 32.39 | 0.0004 | 0.4 | 0.2 | 0.5 | 0.2 | 0.7 | 0.4 |
| 33.23 | 0.0010 | 1.1 | 0.4 | 1.3 | 0.6 | 1.7 | 0.9 |
| 34.42 | 0.0003 | 0.3 | 0.1 | 0.4 | 0.2 | 0.5 | 0.3 |
| 34.56 | 0.0001 | 0.1 | 0.1 | 0.2 | 0.1 | 0.2 | 0.1 |
| 35.01 | 0.0007 | 0.7 | 0.3 | 0.8 | 0.4 | 1.1 | 0.6 |
| 35.44 | 0.0025 | 2.7 | 1.1 | 3.2 | 1.5 | 4.0 | 2.2 |
| 35.93 | 0.0006 | 0.7 | 0.3 | 0.8 | 0.4 | 1.0 | 0.6 |
| 36.09 | 0.0006 | 0.7 | 0.3 | 0.8 | 0.4 | 1.0 | 0.5 |
| 36.85 | 0.0019 | 2.1 | 0.8 | 2.3 | 1.1 | 2.9 | 1.6 |
| 37.27 | 0.0004 | 0.4 | 0.2 | 0.5 | 0.2 | 0.6 | 0.3 |
| 37.50 | 0.0005 | 0.6 | 0.2 | 0.6 | 0.3 | 0.8 | 0.4 |
| 37.64 | 0.0006 | 0.7 | 0.3 | 0.8 | 0.4 | 0.9 | 0.5 |
| 38.04 | 0.0017 | 1.9 | 0.8 | 2.1 | 1.0 | 2.6 | 1.4 |
| 38.13 | 0.0007 | 0.7 | 0.3 | 0.8 | 0.4 | 1.0 | 0.6 |
| 38.62 | 0.0044 | 4.9 | 2.0 | 5.5 | 2.6 | 6.8 | 3.7 |
| 39.54 | 0.0001 | 0.2 | 0.1 | 0.2 | 0.1 | 0.2 | 0.1 |
| 39.80 | 0.0012 | 1.3 | 0.6 | 1.5 | 0.7 | 1.8 | 1.0 |
| 40.38 | 0.0011 | 1.2 | 0.5 | 1.3 | 0.6 | 1.6 | 0.9 |
| 41.03 | 0.0008 | 0.9 | 0.4 | 1.0 | 0.5 | 1.3 | 0.7 |
| 41.85 | 0.0003 | 0.3 | 0.1 | 0.4 | 0.2 | 0.4 | 0.2 |
| 42.08 | 0.0008 | 1.0 | 0.4 | 1.1 | 0.5 | 1.3 | 0.7 |
| 42.57 | 0.0016 | 1.8 | 0.8 | 2.0 | 0.9 | 2.4 | 1.3 |
| 42.98 | 0.0005 | 0.5 | 0.2 | 0.6 | 0.3 | 0.7 | 0.4 |
| 43.79 | 0.0002 | 0.2 | 0.1 | 0.2 | 0.1 | 0.3 | 0.2 |
| 44.00 | 0.0002 | 0.2 | 0.1 | 0.3 | 0.1 | 0.3 | 0.2 |
| 46.17 | 0.0003 | 0.4 | 0.1 | 0.4 | 0.2 | 0.4 | 0.2 |
| 46.69 | 0.0002 | 0.3 | 0.1 | 0.3 | 0.1 | 0.3 | 0.2 |
| 47.05 | 0.0003 | 0.3 | 0.1 | 0.4 | 0.2 | 0.4 | 0.2 |
| 47.83 | 0.0002 | 0.2 | 0.1 | 0.2 | 0.1 | 0.3 | 0.1 |
| 48.63 | 0.0018 | 2.2 | 0.9 | 2.3 | 1.1 | 2.7 | 1.5 |
| 48.89 | 0.0003 | 0.3 | 0.1 | 0.3 | 0.2 | 0.4 | 0.2 |
| 49.54 | 0.0005 | 0.6 | 0.2 | 0.6 | 0.3 | 0.7 | 0.4 |
| 50.06 | 0.0002 | 0.3 | 0.1 | 0.3 | 0.1 | 0.3 | 0.2 |
| 50.27 | 0.0002 | 0.3 | 0.1 | 0.3 | 0.1 | 0.3 | 0.2 |
| 50.56 | 0.0003 | 0.4 | 0.2 | 0.4 | 0.2 | 0.5 | 0.3 |
| 51.03 | 0.0001 | 0.1 | 0.1 | 0.1 | 0.1 | 0.2 | 0.1 |
| 51.26 | 0.0005 | 0.6 | 0.2 | 0.6 | 0.3 | 0.7 | 0.4 |
| 51.72 | 0.0003 | 0.4 | 0.2 | 0.4 | 0.2 | 0.5 | 0.3 |
| 52.06 | 0.0003 | 0.3 | 0.1 | 0.4 | 0.2 | 0.4 | 0.2 |
| 52.72 | 0.0006 | 0.7 | 0.3 | 0.7 | 0.3 | 0.8 | 0.5 |
| 53.39 | 0.0001 | 0.2 | 0.1 | 0.2 | 0.1 | 0.2 | 0.1 |
| 54.22 | 0.0006 | 0.7 | 0.3 | 0.7 | 0.4 | 0.8 | 0.5 |
| 54.61 | 0.0002 | 0.2 | 0.1 | 0.2 | 0.1 | 0.2 | 0.1 |
| 55.30 | 0.0003 | 0.4 | 0.2 | 0.4 | 0.2 | 0.5 | 0.3 |
| 55.46 | 0.0006 | 0.7 | 0.3 | 0.8 | 0.4 | 0.9 | 0.5 |
| 56.25 | 0.0004 | 0.6 | 0.2 | 0.6 | 0.3 | 0.6 | 0.4 |
| 56.42 | 0.0006 | 0.7 | 0.3 | 0.7 | 0.3 | 0.8 | 0.4 |
| 56.59 | 0.0007 | 0.9 | 0.4 | 0.9 | 0.4 | 1.0 | 0.6 |
| 56.78 | 0.0002 | 0.2 | 0.1 | 0.2 | 0.1 | 0.3 | 0.2 |
| 57.17 | 0.0004 | 0.5 | 0.2 | 0.5 | 0.3 | 0.6 | 0.3 |
| 57.44 | 0.0004 | 0.5 | 0.2 | 0.5 | 0.2 | 0.6 | 0.3 |
| 58.44 | 0.0003 | 0.4 | 0.2 | 0.5 | 0.2 | 0.5 | 0.3 |
| 59.40 | 0.0010 | 1.3 | 0.6 | 1.4 | 0.6 | 1.5 | 0.8 |
| 61.67 | 0.0261 | 33.6 | 14.9 | 34.5 | 16.2 | 37.5 | 20.5 |
| 62.67 | 0.0115 | 14.9 | 6.6 | 15.3 | 7.2 | 16.5 | 9.0 |
| 63.01 | 0.0004 | 0.6 | 0.3 | 0.6 | 0.3 | 0.6 | 0.4 |
| 63.25 | 0.0132 | 17.1 | 7.6 | 17.5 | 8.2 | 18.9 | 10.4 |
| 63.44 | 0.0163 | 21.2 | 9.4 | 21.7 | 10.2 | 23.4 | 12.8 |
| 83.49 | 0.0002 | 0.3 | 0.1 | 0.3 | 0.1 | 0.3 | 0.1 |
| 85.52 | 0.0001 | 0.2 | 0.1 | 0.2 | 0.1 | 0.2 | 0.1 |
| 85.93 | 0.0002 | 0.2 | 0.1 | 0.2 | 0.1 | 0.2 | 0.1 |
| 90.15 | 0.0002 | 0.2 | 0.1 | 0.3 | 0.1 | 0.3 | 0.1 |
| 90.34 | 0.0002 | 0.3 | 0.1 | 0.3 | 0.1 | 0.3 | 0.2 |
| 91.23 | 0.0103 | 14.8 | 7.0 | 14.8 | 7.2 | 15.0 | 8.2 |
| 91.40 | 0.0052 | 7.4 | 3.5 | 7.5 | 3.6 | 7.6 | 4.1 |
| 91.58 | 0.0168 | 24.0 | 11.4 | 24.1 | 11.6 | 24.4 | 13.3 |
| 93.76 | 0.0002 | 0.3 | 0.1 | 0.3 | 0.1 | 0.3 | 0.1 |
| 114.25 | 0.0001 | 0.2 | 0.1 | 0.2 | 0.1 | 0.2 | 0.1 |
| 144.90 | 0.0001 | 0.2 | 0.1 | 0.2 | 0.1 | 0.2 | 0.1 |
| 145.71 | 0.0006 | 1.0 | 0.5 | 1.0 | 0.5 | 1.0 | 0.6 |
| 148.45 | 0.0005 | 0.8 | 0.4 | 0.8 | 0.4 | 0.8 | 0.4 |
| 149.73 | 0.0002 | 0.3 | 0.1 | 0.3 | 0.1 | 0.3 | 0.1 |
| 151.37 | 0.0003 | 0.5 | 0.3 | 0.5 | 0.3 | 0.5 | 0.3 |
| 155.43 | 0.0036 | 5.7 | 3.0 | 5.7 | 3.0 | 5.7 | 3.1 |
| 156.87 | 0.0007 | 1.2 | 0.6 | 1.2 | 0.6 | 1.1 | 0.6 |
| 157.23 | 0.0003 | 0.4 | 0.2 | 0.4 | 0.2 | 0.4 | 0.2 |
| 158.21 | 0.0005 | 0.8 | 0.4 | 0.8 | 0.4 | 0.8 | 0.4 |
| 160.37 | 0.0036 | 5.8 | 3.0 | 5.8 | 3.0 | 5.7 | 3.1 |
| 162.46 | 0.0006 | 0.9 | 0.5 | 0.9 | 0.5 | 0.9 | 0.5 |
| 163.55 | 0.0007 | 1.1 | 0.6 | 1.1 | 0.6 | 1.1 | 0.6 |
| 167.10 | 0.0232 | 37.9 | 20.0 | 37.9 | 20.0 | 37.5 | 20.6 |
| 168.67 | 0.0006 | 0.9 | 0.5 | 0.9 | 0.5 | 0.9 | 0.5 |
| 169.18 | 0.0005 | 0.9 | 0.5 | 0.9 | 0.5 | 0.9 | 0.5 |
| 169.82 | 0.0012 | 2.0 | 1.1 | 2.0 | 1.1 | 2.0 | 1.1 |
| 172.47 | 0.0260 | 42.8 | 22.7 | 42.8 | 22.7 | 42.3 | 23.3 |
| Sum | 0.2031 | 282.8 | 134.5 | 290.9 | 143.0 | 309.4 | 168.6 |

Both edges move into the gap, so its shift is minus their sum. A band isn't parabolic over the whole sphere, so the sum is repeated with every mass halved and doubled, and the larger change is its error bar.

| T (K) | Shift of the gap (meV) | With the masses halved | Doubled | Error bar |
| --- | --- | --- | --- | --- |
| 0 | −417.3 | −332.9 | −506.7 | 89.4 |
| 300 | −433.9 | −349.8 | −518.8 | 84.9 |
| 600 | −478.0 | −397.5 | −546.3 | 80.5 |

Fröhlich's coupling constant, the sum of s e²k/2ħω averaged over directions, is 6.01 for holes and 1.91 for electrons with these masses. The carriers' calculation uses its own bands' thermally averaged masses and one effective phonon, so its constants differ.

### Thermal expansion

The supercells keep the static lattice. In the calculation of compression and biaxial strain, VASP's relaxations under pressure changed this polymorph's gap by dE/d ln V = −9.05 eV. The calculation of thermal expansion and heat capacity works to first order in the phonons' Grüneisen tensors, in the structure search's learned potential, which isn't PET-MAD. It gave the volume's expansion coefficient, in 10⁻⁶/K, as 6.5 at 100 K, 16.1 at 200 K, 21.2 at 300 K, 23.9 at 400 K and 26.7 at 600 K. That is joined by straight lines from zero at 0 K and integrated. This leaves out the expansion by zero-point motion, and takes the cell to swell in the shape in which it shrinks under pressure.

| T (K) | ΔV/V | Shift of the gap (meV) |
| --- | --- | --- |
| 300 | 0.00332 | −9.05 eV × 0.00332 = −30.1 |
| 600 | 0.01064 | −9.05 eV × 0.01064 = −96.3 |

### Error bars and the sum

The sampling error is the standard error over the patterns. The error from the choice of levels is the difference from the wide groups' mean shifts, of −203.1 meV at 0 K, −241.0 meV at 300 K and −347.5 meV at 600 K. The error from the amplitudes is the shift times |1/√r − 1| at 0 K, and times |1/r − 1| above.

| T (K) | Sampling (meV) | Choice of levels (meV) | Supercell's size, by the wider groups (meV) | Amplitudes (meV) | In quadrature (meV) | DFT's restoring work over the harmonic one |
| --- | --- | --- | --- | --- | --- | --- |
| 0 | 27.3 | 53.8 | not tested | 5.1 | 60.6 | 1.04 |
| 300 | 34.3 | 60.4 | not tested | 14.0 | 70.9 | 1.05 |
| 600 | 58.0 | 78.2 | not tested | 26.4 | 100.9 | 1.07 |

The parts add up as follows, and their bars in quadrature.

| T (K) | In the supercell (meV) | By longer polar waves (meV) | By expansion (meV) | In all (meV) |
| --- | --- | --- | --- | --- |
| 0 | −257 ± 61 | −417 ± 89 | 0 | −674 ± 108 |
| 300 | −301 ± 71 | −434 ± 85 | −30 | −765 ± 111 |
| 600 | −426 ± 101 | −478 ± 81 | −96 | −1000 ± 129 |

Between 300 and 600 K the slope is (−1000 − (−765))/300 = −0.783 meV/K. The patterns' own slopes in the supercell are −0.346, −0.325 and −0.573 meV/K, with a standard error of 0.079. The errors from the levels, the size and the amplitudes change between those temperatures by 0.059, 0.000 and 0.041 meV/K, and all four in quadrature give ±0.107 meV/K.

If one phonon of energy E did it all, the supercell's shift would be A coth(E/2kT). A least-squares fit to the three temperatures gives A = −261.5 meV and E = 73.4 meV, and misses by at most 7.5 meV. Fitted one at a time, the patterns give 73.3, 81.9 and 68.2 meV, a standard error of 4.0. Fitted in the same way, the wider groups of levels give 70.2. The supercell's mean phonon has 68.0 meV.

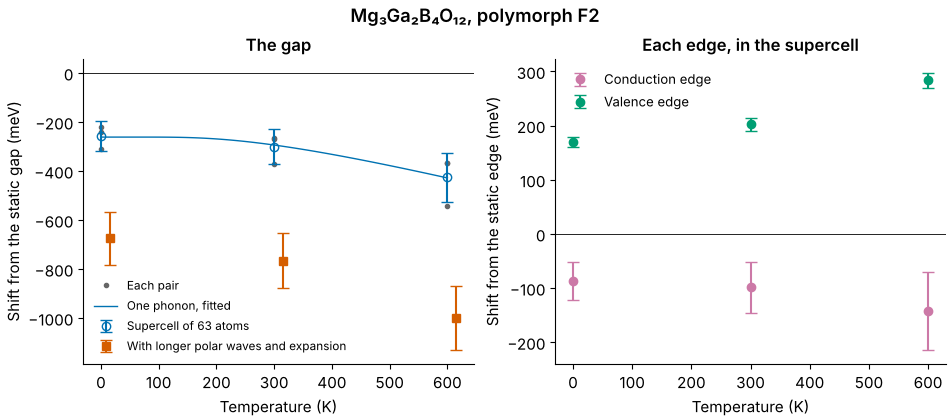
The gap's shift from its value with the atoms at rest, with its error bars (left), and each edge's shift in the main supercell, with its standard error (right). Points of one temperature are set a little apart.

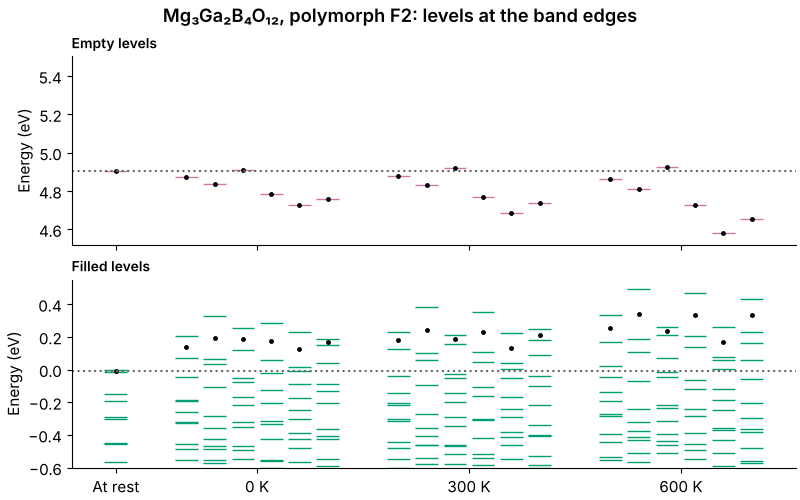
The levels at each band edge's wave vector in the main supercell, at rest and in each displaced arrangement that is used, measured from the highest filled level at rest. Black dots are the means that stand for the edges, and the dotted lines are those at rest.

### Limits

No bar covers the functional's error in the coupling, or the error of the expansion's part. Self-trapping and spin–orbit coupling are left out. Each edge is followed at one wave vector, and another may pass it.

Fröhlich's coupling constant is 6.0 for holes, from the masses at the very edges and summed over all polar phonons (thermally averaged masses and one effective phonon, as used for mobility, give other values). The longer polar waves are taken only to lowest order, which no bar covers.

The longer polar waves' part is for a free electron and a free hole, and would be smaller for a bound pair. Its bar is from halving and doubling the masses.

The expansion by zero-point motion is left out.

### Wall time and hardware

Phonons by finite displacements in PET-MAD, supercells of 63 atoms: 81 s of wall time on 16 virtual x86-64 CPUs (AMD EPYC), loading included
VASP, r²SCAN+rVV10, self-consistent supercell of 63 atoms: 5 min of wall time in one run, on 60 virtual x86-64 CPUs of shared hosts
VASP, r²SCAN+rVV10, self-consistent supercell of 63 atoms: a median of 4 min of wall time each (2 to 4 over 18 runs, to the nearest minute), on 16 virtual x86-64 CPUs of shared hosts
